# Local structure and the atoms' vibrations: SrCoCu3O4, polymorph S60

The nominal charges in SrCoCu3O4 are Sr +2, Co +3, Cu +1 and O -2.

The phonons here are calculated in the learned interatomic potential that was used for the structure search.

Total scattering and X-ray absorption fine structure see distances between atoms, blurred by vibration. Neighbours tend to move together, so the blur is less than their separate motions would give. For two atoms joined by the unit vector d, the mean square relative displacement is σ² = d·U₁·d + d·U₂·d − 2⟨(d·u₁)(d·u₂)⟩, where U is an atom's own mean square displacement and the last term is summed over all the phonons with their phases.

## Polymorph S60

The phonons are the learned potential's, from a supercell of 2916 atoms and a mesh of 10×8×6 wave vectors. Distances are those of its static structure, with no thermal expansion.

### Near contacts

Each row is a set of contacts that symmetry makes equal, in the first shell of its two elements. Two elements are listed if their shortest distance is within 1.25 times the larger of their nearest-neighbour distances. A shell ends at the widest gap in their distances that begins within 1.35 times the shortest. σ² is in Å². The last column is the share of the two atoms' separate motion at 300 K that their moving together removes.

| Pair | Length (Å) | In the primitive cell | σ² at 20 K | σ² at 100 K | σ² at 200 K | σ² at 300 K | σ² at 450 K | σ² at 600 K | Correlation |
| --- | --- | --- | --- | --- | --- | --- | --- | --- | --- |
| Co–O | 1.838 | 8 | 0.0024 | 0.0024 | 0.0025 | 0.0028 | 0.0034 | 0.0042 | 83% |
| Co–O | 1.883 | 8 | 0.0025 | 0.0026 | 0.0028 | 0.0032 | 0.0040 | 0.0050 | 80% |
| Cu–O | 1.829 | 8 | 0.0024 | 0.0024 | 0.0025 | 0.0028 | 0.0035 | 0.0043 | 89% |
| Cu–O | 1.832 | 8 | 0.0022 | 0.0022 | 0.0024 | 0.0027 | 0.0033 | 0.0040 | 79% |
| Cu–O | 1.866 | 8 | 0.0027 | 0.0027 | 0.0029 | 0.0033 | 0.0042 | 0.0052 | 88% |
| Sr–O | 2.452 | 8 | 0.0035 | 0.0038 | 0.0049 | 0.0064 | 0.0088 | 0.0114 | 64% |
| Sr–O | 2.493 | 8 | 0.0039 | 0.0043 | 0.0056 | 0.0073 | 0.0102 | 0.0133 | 66% |
| Sr–O | 2.495 | 8 | 0.0035 | 0.0039 | 0.0051 | 0.0066 | 0.0092 | 0.0119 | 65% |

Where a shell is narrow, a measurement sees its thermal σ² and the static variance of its lengths added together. By kind, and split at any gap of over 0.2 Å, these are:

| Pair | Contacts in the primitive cell | Mean length (Å) | Static variance (Å²) | Thermal σ² at 20 K (Å²) | At 300 K | Range of lengths (Å) | Range of σ² at 300 K |
| --- | --- | --- | --- | --- | --- | --- | --- |
| Co–O | 16 | 1.861 | 0.0005 | 0.0024 | 0.0030 | 1.838 to 1.883 | 0.0028 to 0.0032 |
| Cu–O | 24 | 1.842 | 0.0003 | 0.0024 | 0.0029 | 1.829 to 1.866 | 0.0027 to 0.0033 |
| Sr–O | 24 | 2.480 | 0.0004 | 0.0036 | 0.0068 | 2.452 to 2.495 | 0.0064 to 0.0073 |

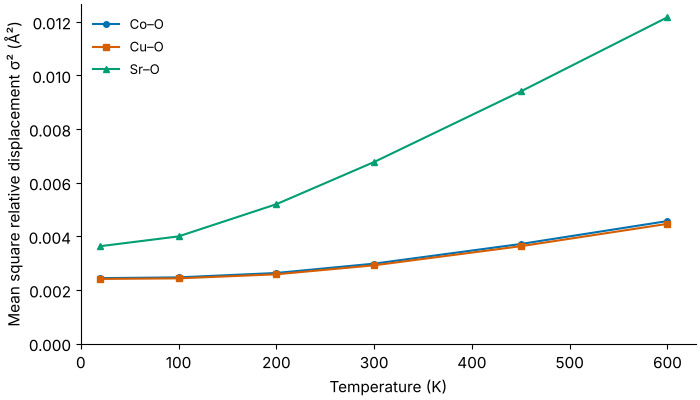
The mean σ² of each kind of near contact in S60. A stiff bond has a small value that rises slowly.

### Pair distribution

Every pair within 13.5 Å adds a Gaussian of variance σ² at its distance. With ρᵢⱼ(r) the pairs of two elements per Å and per atom, each counted from both of its atoms, ρ the atoms per Å³ and w an element's weight, G(r) = Σ wᵢ·wⱼ·ρᵢⱼ(r)/(⟨w⟩²·r) − 4πr·ρ. Here ρ = 1/14.077. For X-rays w is taken as the atomic number, and for neutrons it is the natural element's scattering length in pymatgen's table. At 300 K, in 1/Å²:

| r (Å) | X-rays | neutrons |
| --- | --- | --- |
| 1.20 | −1.07 | −1.07 |
| 1.30 | −1.16 | −1.16 |
| 1.40 | −1.25 | −1.25 |
| 1.50 | −1.34 | −1.34 |
| 1.60 | −1.43 | −1.43 |
| 1.70 | −1.37 | −1.25 |
| 1.80 | 1.70 | 3.88 |
| 1.90 | 1.16 | 2.53 |
| 2.00 | −1.62 | −1.57 |
| 2.10 | −1.87 | −1.87 |
| 2.20 | −1.96 | −1.95 |
| 2.30 | −1.84 | −1.74 |
| 2.40 | −0.75 | −0.17 |
| 2.50 | 0.55 | 1.57 |
| 2.60 | 0.94 | 1.32 |
| 2.70 | 1.64 | 0.50 |
| 2.80 | 1.07 | −0.70 |
| 2.90 | −1.02 | −1.71 |
| 3.00 | −1.99 | −1.80 |
| 3.10 | −1.62 | −0.92 |
| 3.20 | −0.49 | 0.29 |
| 3.30 | 1.64 | 1.20 |
| 3.40 | 3.52 | 1.64 |
| 3.50 | 2.71 | 1.45 |
| 3.60 | 2.02 | 1.63 |
| 3.70 | 2.66 | 2.06 |
| 3.80 | 2.95 | 1.17 |
| 3.90 | 1.45 | 0.32 |
| 4.00 | −0.42 | −0.27 |
| 4.10 | −1.33 | −0.83 |
| 4.20 | −1.59 | −0.87 |
| 4.30 | −1.59 | −0.16 |
| 4.40 | −1.78 | 0.20 |
| 4.50 | −2.17 | −0.38 |
| 4.60 | −2.23 | −0.66 |
| 4.70 | −1.96 | −0.71 |
| 4.80 | −1.23 | −0.58 |
| 4.90 | −0.33 | −0.16 |
| 5.00 | −0.14 | −0.02 |
| 5.10 | −0.72 | −0.34 |
| 5.20 | −1.37 | −0.84 |
| 5.30 | −1.15 | −0.87 |
| 5.40 | −0.04 | −0.43 |
| 5.50 | 1.48 | 0.12 |
| 5.60 | 2.43 | 0.33 |
| 5.70 | 2.22 | −0.02 |
| 5.80 | 1.59 | −0.38 |
| 5.90 | 0.74 | −0.57 |
| 6.00 | −0.03 | −0.51 |
| 6.10 | 0.58 | 0.28 |
| 6.20 | 2.06 | 1.40 |
| 6.30 | 1.87 | 1.52 |
| 6.40 | 0.77 | 1.22 |
| 6.50 | −0.05 | 1.01 |
| 6.60 | −0.72 | 0.61 |
| 6.70 | −1.37 | −0.09 |
| 6.80 | −1.70 | −0.68 |
| 6.90 | −1.27 | −0.71 |
| 7.00 | −0.09 | −0.20 |
| 7.10 | 0.65 | 0.17 |
| 7.20 | 0.06 | 0.00 |
| 7.30 | −0.99 | −0.42 |
| 7.40 | −1.53 | −0.75 |
| 7.50 | −1.31 | −0.80 |
| 7.60 | −0.44 | −0.38 |
| 7.70 | 0.52 | 0.30 |
| 7.80 | 0.64 | 0.50 |
| 7.90 | −0.28 | −0.06 |
| 8.00 | −1.10 | −0.44 |

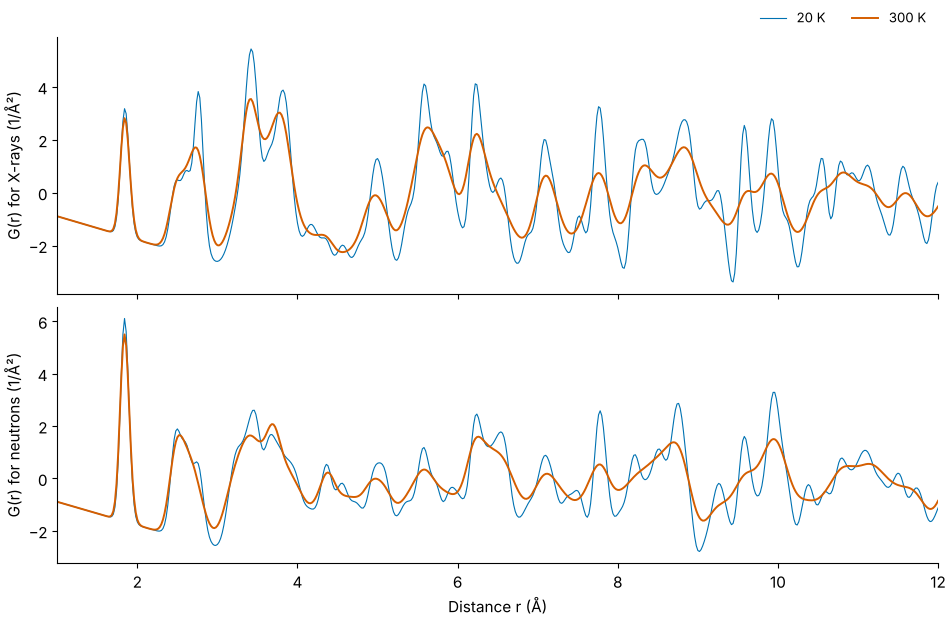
The reduced pair distribution function of S60 at 20 and 300 K, weighted for X-rays and for neutrons. The peaks' widths come from harmonic vibration alone, with no instrument's blur.

### Kinetic energies and isotopes

An atom's kinetic energy K is half of its share of every mode's energy, and its mean force constant is its mass times its mean square angular frequency. K exceeds the classical 3kT/2 by an amount that, when hot, goes as the force constant over the mass, so among one element's sites the stiffest draws the heavy isotopes most. Modes too soft to count elsewhere are given their classical energy here. For a nominal isotope one unit heavier than the element's mean mass m, whether or not it has one, ln β = (K/kT − 3/2)/(m + 1), to first order in the mass. For the first site below at 300 K that is (55.923/25.852 − 1.5)/(16.00 + 1) = 39.01×10⁻³. Between two phases at equilibrium the difference of their 1000 ln β is the vibrational part of the fractionation, per thousand. In the heaviest elements the nucleus's size matters more.

| Element | Atoms | Nearest neighbour (Å) | K at 20 K (meV) | K at 300 K | K at 600 K | Force constant (N/m) | 1000 ln β at 300 K | At 600 K |
| --- | --- | --- | --- | --- | --- | --- | --- | --- |
| O | 8 | 1.832 | 44.680 | 55.923 | 86.855 | 243 | 39.01 | 10.58 |
| O | 8 | 1.829 | 41.587 | 53.857 | 85.659 | 211 | 34.31 | 9.22 |
| Co | 4 | 1.838 | 25.234 | 45.843 | 81.319 | 360 | 4.56 | 1.21 |
| Cu | 4 | 1.832 | 16.305 | 42.257 | 79.405 | 191 | 2.08 | 0.55 |
| Cu | 8 | 1.829 | 15.168 | 41.964 | 79.244 | 174 | 1.91 | 0.51 |
| Sr | 4 | 2.452 | 13.994 | 40.716 | 78.539 | 137 | 0.85 | 0.21 |

## Limits

The motion is harmonic, so the peaks are symmetric. These values have no error bar of their own. The potential has no spins, so magnetic order, its heat capacity and its coupling to the lattice are left out. No separate long-range electric term is added to the phonons, so the splitting of longitudinal from transverse optical modes is missing at Γ and rough near it.
